# Local structure and the atoms' vibrations: TiBe2Se3O10, polymorph S1

The nominal charges in TiBe2Se3O10 are Ti +4, Be +2, Se +4 and O -2.

The phonons here are calculated in the learned interatomic potential that was used for the structure search.

Total scattering and X-ray absorption fine structure see distances between atoms, blurred by vibration. Neighbours tend to move together, so the blur is less than their separate motions would give. For two atoms joined by the unit vector d, the mean square relative displacement is σ² = d·U₁·d + d·U₂·d − 2⟨(d·u₁)(d·u₂)⟩, where U is an atom's own mean square displacement and the last term is summed over all the phonons with their phases.

## Polymorph S1

The phonons are the learned potential's, from a supercell of 2880 atoms and a mesh of 14×10×8 wave vectors. Distances are those of its static structure, with no thermal expansion.

### Near contacts

Each row is a set of contacts that symmetry makes equal, in the first shell of its two elements. Two elements are listed if their shortest distance is within 1.25 times the larger of their nearest-neighbour distances. A shell ends at the widest gap in their distances that begins within 1.35 times the shortest. σ² is in Å². The last column is the share of the two atoms' separate motion at 300 K that their moving together removes.

| Pair | Length (Å) | In the primitive cell | σ² at 20 K | σ² at 100 K | σ² at 200 K | σ² at 300 K | σ² at 450 K | σ² at 600 K | Correlation |
| --- | --- | --- | --- | --- | --- | --- | --- | --- | --- |
| Be–O | 1.579 | 1 | 0.0035 | 0.0035 | 0.0036 | 0.0038 | 0.0043 | 0.0050 | 74% |
| Be–O | 1.598 | 1 | 0.0036 | 0.0036 | 0.0037 | 0.0039 | 0.0044 | 0.0051 | 72% |
| Be–O | 1.605 | 1 | 0.0038 | 0.0038 | 0.0039 | 0.0042 | 0.0048 | 0.0056 | 75% |
| Be–O | 1.613 | 1 | 0.0039 | 0.0039 | 0.0040 | 0.0042 | 0.0049 | 0.0057 | 80% |
| Be–O | 1.647 | 1 | 0.0042 | 0.0042 | 0.0044 | 0.0048 | 0.0056 | 0.0067 | 65% |
| Be–O | 1.662 | 1 | 0.0044 | 0.0044 | 0.0046 | 0.0050 | 0.0059 | 0.0071 | 66% |
| Be–O | 1.675 | 1 | 0.0044 | 0.0045 | 0.0047 | 0.0051 | 0.0062 | 0.0074 | 59% |
| Be–O | 1.676 | 1 | 0.0047 | 0.0048 | 0.0050 | 0.0056 | 0.0069 | 0.0083 | 68% |
| Ti–O | 1.699 | 1 | 0.0016 | 0.0016 | 0.0016 | 0.0017 | 0.0018 | 0.0021 | 86% |
| Ti–O | 1.897 | 1 | 0.0024 | 0.0024 | 0.0026 | 0.0029 | 0.0037 | 0.0045 | 82% |
| Ti–O | 1.943 | 1 | 0.0026 | 0.0027 | 0.0029 | 0.0033 | 0.0042 | 0.0052 | 74% |
| Ti–O | 2.072 | 1 | 0.0031 | 0.0032 | 0.0038 | 0.0046 | 0.0060 | 0.0076 | 70% |
| Ti–O | 2.185 | 1 | 0.0038 | 0.0042 | 0.0054 | 0.0071 | 0.0098 | 0.0127 | 54% |
| Ti–O | 2.201 | 1 | 0.0040 | 0.0043 | 0.0055 | 0.0071 | 0.0099 | 0.0128 | 43% |
| Se–O | 1.654 | 1 | 0.0015 | 0.0015 | 0.0015 | 0.0016 | 0.0018 | 0.0020 | 90% |
| Se–O | 1.659 | 1 | 0.0015 | 0.0015 | 0.0015 | 0.0016 | 0.0017 | 0.0020 | 90% |
| Se–O | 1.678 | 1 | 0.0015 | 0.0015 | 0.0016 | 0.0016 | 0.0019 | 0.0021 | 88% |
| Se–O | 1.691 | 1 | 0.0016 | 0.0016 | 0.0016 | 0.0017 | 0.0020 | 0.0023 | 89% |
| Se–O | 1.705 | 1 | 0.0017 | 0.0017 | 0.0018 | 0.0019 | 0.0022 | 0.0026 | 89% |
| Se–O | 1.705 | 1 | 0.0017 | 0.0017 | 0.0018 | 0.0019 | 0.0022 | 0.0026 | 88% |
| Se–O | 1.728 | 1 | 0.0018 | 0.0018 | 0.0019 | 0.0020 | 0.0024 | 0.0028 | 87% |
| Se–O | 1.749 | 1 | 0.0019 | 0.0019 | 0.0019 | 0.0021 | 0.0025 | 0.0029 | 86% |
| Se–O | 1.755 | 1 | 0.0019 | 0.0019 | 0.0020 | 0.0021 | 0.0025 | 0.0030 | 84% |

Where a shell is narrow, a measurement sees its thermal σ² and the static variance of its lengths added together. By kind, and split at any gap of over 0.2 Å, these are:

| Pair | Contacts in the primitive cell | Mean length (Å) | Static variance (Å²) | Thermal σ² at 20 K (Å²) | At 300 K | Range of lengths (Å) | Range of σ² at 300 K |
| --- | --- | --- | --- | --- | --- | --- | --- |
| Be–O | 8 | 1.632 | 0.0012 | 0.0041 | 0.0046 | 1.579 to 1.676 | 0.0038 to 0.0056 |
| Ti–O | 6 | 2.000 | 0.0307 | 0.0029 | 0.0044 | 1.699 to 2.201 | 0.0017 to 0.0071 |
| Se–O | 9 | 1.703 | 0.0012 | 0.0017 | 0.0018 | 1.654 to 1.755 | 0.0016 to 0.0021 |

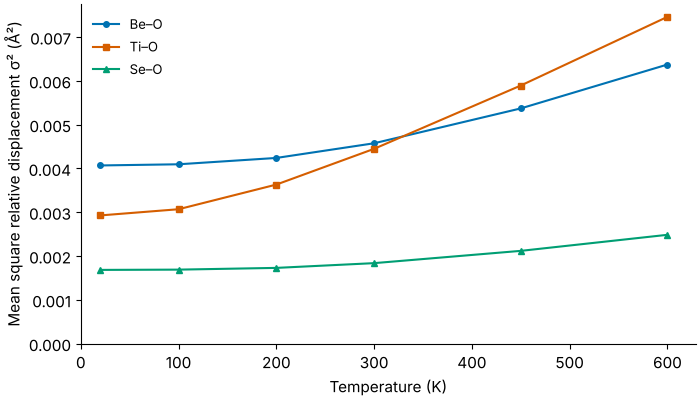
The mean σ² of each kind of near contact in S1. A stiff bond has a small value that rises slowly.

### Pair distribution

Every pair within 13.5 Å adds a Gaussian of variance σ² at its distance. With ρᵢⱼ(r) the pairs of two elements per Å and per atom, each counted from both of its atoms, ρ the atoms per Å³ and w an element's weight, G(r) = Σ wᵢ·wⱼ·ρᵢⱼ(r)/(⟨w⟩²·r) − 4πr·ρ. Here ρ = 1/13.227. For X-rays w is taken as the atomic number, and for neutrons it is the natural element's scattering length in pymatgen's table. That length is negative for Ti, whose pairs with the other elements give negative peaks. At 300 K, in 1/Å²:

| r (Å) | X-rays | neutrons |
| --- | --- | --- |
| 1.20 | −1.14 | −1.14 |
| 1.30 | −1.24 | −1.23 |
| 1.40 | −1.33 | −1.30 |
| 1.50 | −1.28 | −0.41 |
| 1.60 | 0.42 | 3.64 |
| 1.70 | 6.70 | 6.79 |
| 1.80 | 0.07 | −0.07 |
| 1.90 | −0.94 | −2.27 |
| 2.00 | −1.31 | −2.24 |
| 2.10 | −1.35 | −2.37 |
| 2.20 | −1.50 | −2.43 |
| 2.30 | −1.94 | −2.27 |
| 2.40 | −2.10 | −1.92 |
| 2.50 | −1.63 | −0.61 |
| 2.60 | −0.61 | 1.88 |
| 2.70 | −0.39 | 2.38 |
| 2.80 | −0.08 | 2.69 |
| 2.90 | −0.07 | 2.61 |
| 3.00 | −0.21 | 0.75 |
| 3.10 | 0.14 | −0.59 |
| 3.20 | −1.37 | −1.32 |
| 3.30 | −0.69 | −2.05 |
| 3.40 | 0.26 | −2.18 |
| 3.50 | 0.70 | −1.60 |
| 3.60 | 0.84 | −0.24 |
| 3.70 | 0.39 | 0.64 |
| 3.80 | 0.24 | 0.24 |
| 3.90 | −0.19 | −0.48 |
| 4.00 | −0.05 | −0.43 |
| 4.10 | 0.26 | 0.18 |
| 4.20 | 0.31 | 0.25 |
| 4.30 | 0.71 | 0.73 |
| 4.40 | 2.20 | 1.72 |
| 4.50 | 2.96 | 1.90 |
| 4.60 | 1.16 | 0.71 |
| 4.70 | −0.48 | −0.36 |
| 4.80 | −1.13 | −0.70 |
| 4.90 | −1.64 | −0.60 |
| 5.00 | −1.47 | −0.26 |
| 5.10 | −0.26 | 0.63 |
| 5.20 | 0.52 | 1.11 |
| 5.30 | 0.43 | 0.74 |
| 5.40 | 0.10 | 0.10 |
| 5.50 | 0.63 | −0.27 |
| 5.60 | 0.98 | −0.48 |
| 5.70 | 0.56 | −0.43 |
| 5.80 | −0.13 | −0.60 |
| 5.90 | −0.84 | −0.92 |
| 6.00 | −0.76 | −0.67 |
| 6.10 | −0.43 | −0.36 |
| 6.20 | −0.70 | −0.77 |
| 6.30 | −1.04 | −1.33 |
| 6.40 | −0.89 | −1.26 |
| 6.50 | −0.71 | −0.90 |
| 6.60 | −0.25 | −0.64 |
| 6.70 | 0.30 | −0.42 |
| 6.80 | −0.12 | −0.34 |
| 6.90 | −0.02 | 0.40 |
| 7.00 | 0.91 | 1.50 |
| 7.10 | 1.10 | 1.63 |
| 7.20 | 0.85 | 0.88 |
| 7.30 | 0.33 | 0.04 |
| 7.40 | −1.00 | −0.55 |
| 7.50 | −2.04 | −1.06 |
| 7.60 | −1.89 | −1.30 |
| 7.70 | −0.65 | −0.69 |
| 7.80 | 0.35 | 0.26 |
| 7.90 | 0.96 | 1.12 |
| 8.00 | 2.14 | 2.11 |

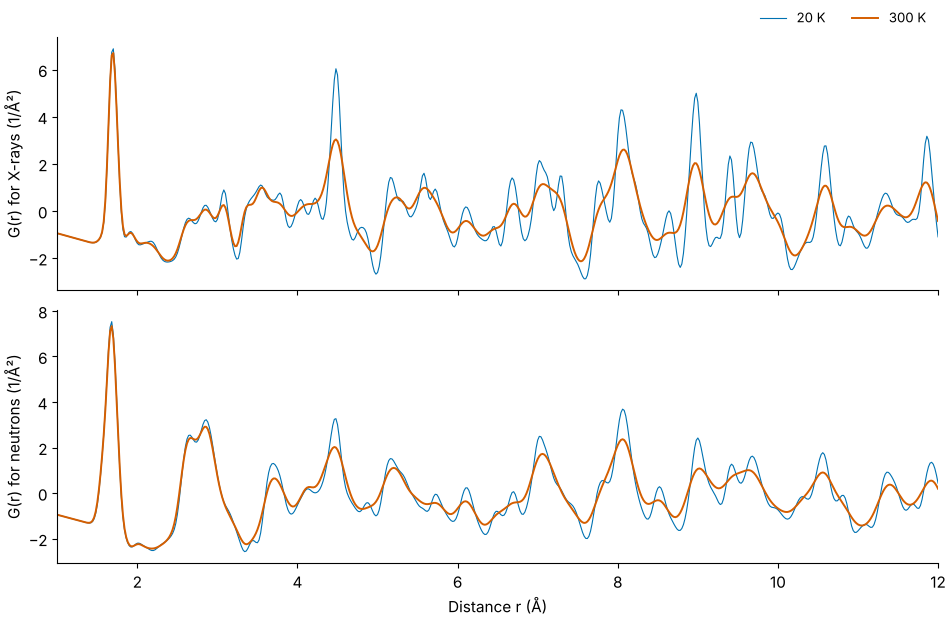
The reduced pair distribution function of S1 at 20 and 300 K, weighted for X-rays and for neutrons. The peaks' widths come from harmonic vibration alone, with no instrument's blur.

### Kinetic energies and isotopes

An atom's kinetic energy K is half of its share of every mode's energy, and its mean force constant is its mass times its mean square angular frequency. K exceeds the classical 3kT/2 by an amount that, when hot, goes as the force constant over the mass, so among one element's sites the stiffest draws the heavy isotopes most. Modes too soft to count elsewhere are given their classical energy here. For a nominal isotope one unit heavier than the element's mean mass m, whether or not it has one, ln β = (K/kT − 3/2)/(m + 1), to first order in the mass. For the first site below at 300 K that is (69.685/25.852 − 1.5)/(9.01 + 1) = 119.41×10⁻³. Between two phases at equilibrium the difference of their 1000 ln β is the vibrational part of the fractionation, per thousand. In the heaviest elements the nucleus's size matters more.

| Element | Atoms | Nearest neighbour (Å) | K at 20 K (meV) | K at 300 K | K at 600 K | Force constant (N/m) | 1000 ln β at 300 K | At 600 K |
| --- | --- | --- | --- | --- | --- | --- | --- | --- |
| Be | 1 | 1.598 | 63.117 | 69.685 | 95.253 | 267 | 119.41 | 34.19 |
| Be | 1 | 1.579 | 60.036 | 67.144 | 93.680 | 243 | 109.59 | 31.15 |
| O | 1 | 1.654 | 43.128 | 56.694 | 87.756 | 273 | 40.77 | 11.60 |
| O | 1 | 1.676 | 44.175 | 56.488 | 87.400 | 261 | 40.30 | 11.20 |
| O | 1 | 1.647 | 47.715 | 58.398 | 88.437 | 288 | 44.65 | 12.38 |
| O | 1 | 1.613 | 46.521 | 59.127 | 89.199 | 313 | 46.31 | 13.25 |
| O | 1 | 1.662 | 47.354 | 58.450 | 88.485 | 289 | 44.76 | 12.43 |
| O | 1 | 1.705 | 42.685 | 56.081 | 87.263 | 258 | 39.37 | 11.04 |
| O | 1 | 1.579 | 43.956 | 58.027 | 88.635 | 298 | 43.80 | 12.61 |
| O | 1 | 1.605 | 44.289 | 57.958 | 88.660 | 300 | 43.64 | 12.63 |
| O | 1 | 1.598 | 46.201 | 58.647 | 88.831 | 301 | 45.21 | 12.83 |
| O | 1 | 1.705 | 43.674 | 56.448 | 87.381 | 260 | 40.21 | 11.18 |
| Ti | 1 | 1.699 | 32.216 | 49.643 | 83.537 | 473 | 8.60 | 2.37 |
| Se | 1 | 1.659 | 25.199 | 47.098 | 82.192 | 607 | 4.02 | 1.12 |
| Se | 1 | 1.678 | 25.033 | 46.979 | 82.096 | 592 | 3.97 | 1.10 |
| Se | 1 | 1.654 | 24.984 | 46.701 | 81.943 | 573 | 3.83 | 1.06 |

## Limits

The motion is harmonic, so the peaks are symmetric. These values have no error bar of their own. No separate long-range electric term is added to the phonons, so the splitting of longitudinal from transverse optical modes is missing at Γ and rough near it.
